# Polymorphs under pressure: Sc3Si2As3F32, polymorph S1

DFT here is VASP in r²SCAN+rVV10.

The nominal charges in Sc3Si2As3F32 are Sc +3, Si +4, As +5 and F -1.

## The polymorphs of Sc3Si2As3F32 under pressure

Pressure favours the denser polymorph, since its free energy rises at a rate equal to its volume. All are counted from S1, which has the lowest free energy at 300 K among those calculated in DFT, though it need not have the lowest static energy. To first order, one that lies ΔF above it and differs in volume by ΔV overtakes it at P = −ΔF/ΔV, where one GPa times one Å³ is 6.2415 meV. The static energy ΔE gives a second estimate, without vibrations or the orderings' entropy.

No new runs are needed for this. A static energy is that of the polymorph's lowest state, as it was relaxed for the ranking in r²SCAN+rVV10, with no spin–orbit coupling, and a volume is the mean over its states by their shares at 300 K. The free energies are those of the polymorphs' ranking, which adds the learned potential's harmonic vibrations and the orderings' entropy to DFT's energies. A relaxation settles a volume only roughly, so a ΔV within a chosen 0.5%, here 0.07 Å³/atom, is taken to leave the crossing unresolved.

| polymorph | volume (Å³/atom) | ΔV (Å³/atom) | ΔF at 300 K (meV/atom) | static ΔE (meV/atom) | crossing at 300 K (GPa) | static crossing (GPa) |
| --- | --- | --- | --- | --- | --- | --- |
| S1 | 14.062 | 0.000 | 0.00 | 0.00 | — | — |
| S3 | 14.003 | -0.059 | +0.50 | +0.33 | unresolved | unresolved |
| S96 | 13.566 | -0.496 | +1.72 | +3.16 | 0.56 | 1.02 |
| S6 | 14.520 | +0.458 | +1.85 | +1.62 | none | none |
| S8 | 14.640 | +0.578 | +1.99 | +2.03 | none | none |
| S4 | 14.664 | +0.602 | +2.02 | +2.19 | none | none |
| S85 | 14.175 | +0.113 | +2.44 | +5.49 | none | none |
| S2 | 14.528 | +0.466 | +2.67 | +2.29 | none | none |
| S5 | 14.573 | +0.511 | +2.68 | +1.84 | none | none |
| S20 | 14.525 | +0.463 | +2.90 | +4.44 | none | none |
| S7 | 14.428 | +0.366 | +3.17 | +3.13 | none | none |
| S95 | 14.312 | +0.250 | +4.12 | +7.58 | none | none |
| S224 | 15.256 | +1.194 | +12.93 | +11.33 | none | none |
| S785 | 16.649 | +2.587 | +25.71 | +24.69 | none | none |

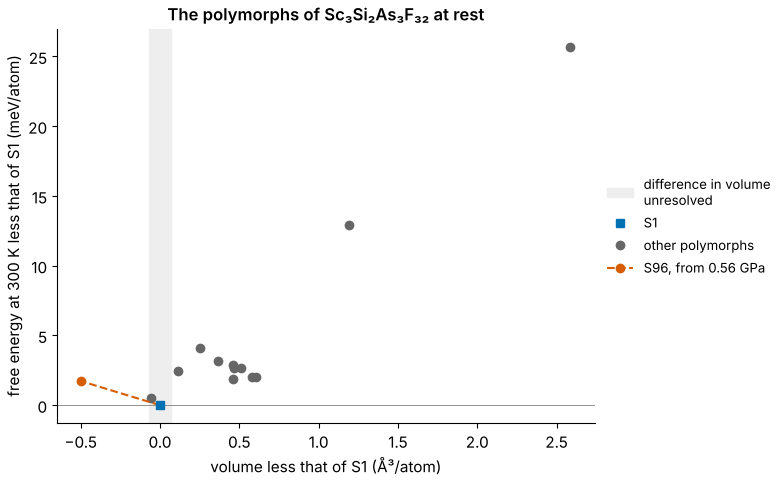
Each polymorph's free energy at 300 K against its static volume, both counted from those of S1. Pressure favours the points to the left. A dashed line leads to each polymorph that takes over, and its steepness is proportional to the pressure at which it does.

First order neglects that two polymorphs may compress differently, so it holds only at a pressure that is small beside the bulk modulus. That of S1 is 20.9 GPa, and the order is followed to a fifth of it, 4.2 GPa. At 300 K, S96 takes over from S1 at 1.72/(0.496 × 6.2415) = 0.56 GPa. Moving their difference in volume by 0.07 either way makes that 0.49 to 0.65 GPa, and each meV per atom of error in their free energies moves it by 0.32 GPa.

### How far to trust it

The thermal terms are the learned potential's and harmonic, which is poor for a polymorph with soft modes, and nothing here measures their error. The volumes are static ones at rest, so thermal expansion is left out. Only polymorphs that were calculated in DFT are compared, so a denser one that is high at rest would be missed, and so would decomposition into other compounds.
